# Photoelasticity: Li4MgN2O8, polymorph F1

The nominal charges in Li4MgN2O8 are Li +1, Mg +2, N +5 and O -2.

## Ordering F1-1 (P-1)

It stands for 88% of the polymorph at 300 K. Its modes are its own, so what follows isn't averaged with other orderings.

The modes are from r²SCAN+rVV10, and the response to a field from r²SCAN, in our DFT code.

A strain changes the refractive indices. The photoelastic tensor p is the slope of the inverse of ε∞ against the strain.

The relaxed cell was strained in each of the six ways, in both senses, with the atoms held at their fractional places. The stress in GPa, positive in tension, and the forces in eV/Å are from r²SCAN+rVV10 on a mesh of 6×4×3 k-points. ε∞ is from r²SCAN on a mesh of 4×3×3. That was only the starting mesh: at a gap of 1.93 eV our DFT code was left to choose the final one, which needn't settle ε∞ itself, and a finer start needn't end on a finer mesh. Shears are engineering strains, and tensors are listed as xx, yy, zz, yz, xz and xy. Our DFT code returned:

```
strain xx +1%
stress 1.2972 0.4833 0.4401 -0.1594 0.0006 0.0155
ε∞ 2.351947 2.993203 3.094914 -0.006570 0.000993 0.006175
Li1 -0.00796 -0.00287 0.00678
Li2 -0.00728 0.00297 -0.00649
Li3 0.00153 -0.00020 0.00270
Li4 0.00024 0.00024 -0.00033
Li5 -0.00153 0.00020 -0.00270
Li6 0.00837 -0.00234 0.01954
Li7 -0.00837 0.00234 -0.01954
Li8 -0.00111 0.00003 0.00069
Li9 0.00728 -0.00297 0.00649
Li10 0.00796 0.00287 -0.00678
Li11 -0.00140 -0.00020 0.00302
Li12 0.00111 -0.00003 -0.00069
Li13 0.00140 0.00020 -0.00302
Li14 -0.00720 -0.00210 0.01939
Li15 0.00720 0.00210 -0.01939
Li16 -0.00024 -0.00024 0.00033
N1 -0.00890 -0.00346 -0.02487
N2 -0.00873 0.00218 0.02338
N3 0.00873 -0.00218 -0.02338
N4 -0.00716 0.00629 0.01895
N5 0.00716 -0.00629 -0.01895
N6 0.00772 0.00149 0.01936
N7 -0.00772 -0.00149 -0.01936
N8 0.00890 0.00346 0.02487
O1 -0.00529 0.01826 -0.00514
O2 -0.03110 -0.00048 -0.02369
O3 -0.00463 -0.01724 0.00416
O4 -0.03066 0.00113 0.02343
O5 0.03980 0.05677 -0.06870
O6 0.02827 0.04714 -0.02935
O7 0.02783 -0.03928 0.02927
O8 0.03695 -0.05957 0.07566
O9 0.00460 0.01920 -0.00391
O10 0.04064 -0.00097 -0.02436
O11 -0.00460 -0.01920 0.00391
O12 0.03110 0.00048 0.02369
O13 0.03498 0.05682 -0.07193
O14 0.02942 0.04330 -0.03098
O15 -0.02827 -0.04714 0.02935
O16 -0.03498 -0.05682 0.07193
O17 0.00463 0.01724 -0.00416
O18 -0.04021 -0.00094 -0.02436
O19 0.00529 -0.01826 0.00514
O20 -0.04064 0.00097 0.02436
O21 -0.03695 0.05957 -0.07566
O22 -0.02923 0.04771 -0.03032
O23 -0.02942 -0.04330 0.03098
O24 -0.03980 -0.05677 0.06870
O25 -0.00487 0.01756 -0.00481
O26 0.03066 -0.00113 -0.02343
O27 0.00487 -0.01756 0.00481
O28 0.04021 0.00094 0.02436
O29 -0.03871 0.05389 -0.06756
O30 -0.02783 0.03928 -0.02927
O31 0.02923 -0.04771 0.03032
O32 0.03871 -0.05389 0.06756
Mg1 0.00071 -0.00052 0.06165
Mg2 0.00157 0.00021 -0.06157
Mg3 -0.00157 -0.00021 0.06157
Mg4 -0.00071 0.00052 -0.06165

strain xx -1%
stress -1.3653 -0.4834 -0.4508 0.1610 -0.0002 -0.0169
ε∞ 2.355792 3.014549 3.111935 -0.010135 0.000958 0.005761
Li1 0.00763 0.00362 -0.00622
Li2 0.00688 -0.00323 0.00634
Li3 -0.00148 0.00017 -0.00169
Li4 -0.00053 -0.00031 0.00030
Li5 0.00148 -0.00017 0.00169
Li6 -0.00759 0.00290 -0.01930
Li7 0.00759 -0.00290 0.01930
Li8 0.00073 -0.00015 -0.00031
Li9 -0.00688 0.00323 -0.00634
Li10 -0.00763 -0.00362 0.00622
Li11 0.00145 0.00023 -0.00157
Li12 -0.00073 0.00015 0.00031
Li13 -0.00145 -0.00023 0.00157
Li14 0.00688 0.00258 -0.01883
Li15 -0.00688 -0.00258 0.01883
Li16 0.00053 0.00031 -0.00030
N1 0.00796 0.00408 0.02430
N2 0.00809 -0.00079 -0.02427
N3 -0.00809 0.00079 0.02427
N4 0.00732 -0.00590 -0.02258
N5 -0.00732 0.00590 0.02258
N6 -0.00797 -0.00214 -0.02109
N7 0.00797 0.00214 0.02109
N8 -0.00796 -0.00408 -0.02430
O1 0.00562 -0.01701 0.00636
O2 0.03279 0.00460 0.02372
O3 0.00431 0.01737 -0.00363
O4 0.03231 0.00254 -0.02422
O5 -0.04028 -0.05943 0.07215
O6 -0.02815 -0.04989 0.03032
O7 -0.02689 0.04213 -0.03013
O8 -0.03626 0.06155 -0.07775
O9 -0.00436 -0.01783 0.00519
O10 -0.04179 -0.00119 0.02521
O11 0.00436 0.01783 -0.00519
O12 -0.03279 -0.00460 -0.02372
O13 -0.03507 -0.05913 0.07556
O14 -0.02949 -0.04611 0.03146
O15 0.02815 0.04989 -0.03032
O16 0.03507 0.05913 -0.07556
O17 -0.00431 -0.01737 0.00363
O18 0.04102 0.00441 0.02543
O19 -0.00562 0.01701 -0.00636
O20 0.04179 0.00119 -0.02521
O21 0.03626 -0.06155 0.07775
O22 0.02943 -0.05091 0.03113
O23 0.02949 0.04611 -0.03146
O24 0.04028 0.05943 -0.07215
O25 0.00436 -0.01821 0.00454
O26 -0.03231 -0.00254 0.02422
O27 -0.00436 0.01821 -0.00454
O28 -0.04102 -0.00441 -0.02543
O29 0.03913 -0.05582 0.07006
O30 0.02689 -0.04213 0.03013
O31 -0.02943 0.05091 -0.03113
O32 -0.03913 0.05582 -0.07006
Mg1 -0.00029 0.00016 -0.06511
Mg2 -0.00045 -0.00088 0.06416
Mg3 0.00045 0.00088 -0.06416
Mg4 0.00029 -0.00016 0.06511

strain yy +1%
stress 0.4796 3.5055 1.0799 0.1792 0.0024 0.0189
ε∞ 2.351825 3.023822 3.108901 -0.012000 0.000935 0.006143
Li1 0.00002 0.01595 -0.01633
Li2 0.00020 -0.01778 0.01731
Li3 -0.00124 0.00249 0.01906
Li4 0.00321 -0.00003 0.00041
Li5 0.00124 -0.00249 -0.01906
Li6 0.00072 0.01248 -0.01111
Li7 -0.00072 -0.01248 0.01111
Li8 0.00198 0.00014 -0.00017
Li9 -0.00020 0.01778 -0.01731
Li10 -0.00002 -0.01595 0.01633
Li11 0.00101 0.00177 0.01863
Li12 -0.00198 -0.00014 0.00017
Li13 -0.00101 -0.00177 -0.01863
Li14 -0.00022 0.01439 -0.01158
Li15 0.00022 -0.01439 0.01158
Li16 -0.00321 0.00003 -0.00041
N1 0.06651 -0.18164 0.08832
N2 0.06303 0.18197 -0.09049
N3 -0.06303 -0.18197 0.09049
N4 0.07023 0.18242 -0.10046
N5 -0.07023 -0.18242 0.10046
N6 -0.06577 0.18314 -0.10084
N7 0.06577 -0.18314 0.10084
N8 -0.06651 0.18164 -0.08832
O1 0.02684 -0.28941 -0.19016
O2 -0.00488 0.10457 -0.04288
O3 0.02744 0.29658 0.19301
O4 -0.00686 0.10581 0.04058
O5 0.07884 0.10675 -0.08519
O6 0.18582 0.60999 -0.01336
O7 0.17348 -0.61457 0.01548
O8 0.07644 -0.11009 0.09061
O9 -0.02553 -0.29231 -0.19003
O10 0.00083 -0.10570 -0.03981
O11 0.02553 0.29231 0.19003
O12 0.00488 -0.10457 0.04288
O13 0.07386 0.11216 -0.09292
O14 0.17745 0.60727 -0.01180
O15 -0.18582 -0.60999 0.01336
O16 -0.07386 -0.11216 0.09292
O17 -0.02744 -0.29658 -0.19301
O18 -0.00335 0.10360 -0.04139
O19 -0.02684 0.28941 0.19016
O20 -0.00083 0.10570 0.03981
O21 -0.07644 0.11009 -0.09061
O22 -0.18484 0.60828 -0.00923
O23 -0.17745 -0.60727 0.01180
O24 -0.07884 -0.10675 0.08519
O25 0.02165 -0.30160 -0.19304
O26 0.00686 -0.10581 -0.04058
O27 -0.02165 0.30160 0.19304
O28 0.00335 -0.10360 0.04139
O29 -0.07712 0.11099 -0.08915
O30 -0.17348 0.61457 -0.01548
O31 0.18484 -0.60828 0.00923
O32 0.07712 -0.11099 0.08915
Mg1 0.00013 0.00358 -0.00306
Mg2 0.00018 -0.00515 0.00107
Mg3 -0.00018 0.00515 -0.00107
Mg4 -0.00013 -0.00358 0.00306

strain yy -1%
stress -0.4878 -3.7731 -1.1340 -0.1945 -0.0022 -0.0212
ε∞ 2.355694 2.984384 3.097913 -0.004925 0.000942 0.005744
Li1 -0.00073 -0.01816 0.02103
Li2 -0.00091 0.02058 -0.02166
Li3 0.00134 -0.00274 -0.01580
Li4 -0.00357 -0.00004 -0.00049
Li5 -0.00134 0.00274 0.01580
Li6 0.00042 -0.01425 0.01612
Li7 -0.00042 0.01425 -0.01612
Li8 -0.00258 -0.00024 0.00062
Li9 0.00091 -0.02058 0.02166
Li10 0.00073 0.01816 -0.02103
Li11 -0.00100 -0.00196 -0.01489
Li12 0.00258 0.00024 -0.00062
Li13 0.00100 0.00196 0.01489
Li14 -0.00037 -0.01630 0.01693
Li15 0.00037 0.01630 -0.01693
Li16 0.00357 0.00004 0.00049
N1 -0.08220 0.22028 -0.09825
N2 -0.07798 -0.21859 0.09934
N3 0.07798 0.21859 -0.09934
N4 -0.08467 -0.21964 0.10690
N5 0.08467 0.21964 -0.10690
N6 0.07951 -0.22216 0.10957
N7 -0.07951 0.22216 -0.10957
N8 0.08220 -0.22028 0.09825
O1 -0.02803 0.30376 0.20361
O2 0.00442 -0.11348 0.04474
O3 -0.02948 -0.31003 -0.20496
O4 0.00665 -0.11465 -0.04317
O5 -0.08185 -0.10794 0.08914
O6 -0.20597 -0.66464 0.01404
O7 -0.19152 0.67057 -0.01636
O8 -0.07900 0.11048 -0.09320
O9 0.02724 0.30713 0.20358
O10 0.00019 0.11602 0.04237
O11 -0.02724 -0.30713 -0.20358
O12 -0.00442 0.11348 -0.04474
O13 -0.07704 -0.11354 0.09729
O14 -0.19698 -0.66221 0.01176
O15 0.20597 0.66464 -0.01404
O16 0.07704 0.11354 -0.09729
O17 0.02948 0.31003 0.20496
O18 0.00239 -0.11320 0.04414
O19 0.02803 -0.30376 -0.20361
O20 -0.00019 -0.11602 -0.04237
O21 0.07900 -0.11048 0.09320
O22 0.20528 -0.66338 0.00924
O23 0.19698 0.66221 -0.01176
O24 0.08185 0.10794 -0.08914
O25 -0.02355 0.31496 0.20532
O26 -0.00665 0.11465 0.04317
O27 0.02355 -0.31496 -0.20532
O28 -0.00239 0.11320 -0.04414
O29 0.07991 -0.11214 0.09245
O30 0.19152 -0.67057 0.01636
O31 -0.20528 0.66338 -0.00924
O32 -0.07991 0.11214 -0.09245
Mg1 0.00002 -0.00409 0.01086
Mg2 0.00071 0.00469 -0.00957
Mg3 -0.00071 -0.00469 0.00957
Mg4 -0.00002 0.00409 -0.01086

strain zz +1%
stress 0.4364 1.0845 3.1167 0.2648 0.0036 0.0035
ε∞ 2.353208 3.005099 3.116531 -0.009777 0.000897 0.006111
Li1 -0.00619 -0.00967 0.04859
Li2 -0.00570 0.01001 -0.04806
Li3 0.00034 -0.00091 0.04669
Li4 0.00423 -0.00001 -0.00006
Li5 -0.00034 0.00091 -0.04669
Li6 0.00444 -0.00721 0.03772
Li7 -0.00444 0.00721 -0.03772
Li8 0.00366 0.00007 0.00021
Li9 0.00570 -0.01001 0.04806
Li10 0.00619 0.00967 -0.04859
Li11 0.00016 -0.00044 0.04749
Li12 -0.00366 -0.00007 -0.00021
Li13 -0.00016 0.00044 -0.04749
Li14 -0.00376 -0.00686 0.03758
Li15 0.00376 0.00686 -0.03758
Li16 -0.00423 0.00001 0.00006
N1 -0.05790 0.17831 -0.04723
N2 -0.05804 -0.18117 0.04972
N3 0.05804 0.18117 -0.04972
N4 -0.05541 -0.17634 0.05219
N5 0.05541 0.17634 -0.05219
N6 0.05375 -0.18045 0.05496
N7 -0.05375 0.18045 -0.05496
N8 0.05790 -0.17831 0.04723
O1 -0.09322 -0.18174 -0.40649
O2 -0.01762 0.01345 -0.02212
O3 -0.08568 0.18327 0.40530
O4 -0.01688 0.01423 0.02054
O5 0.17678 0.07613 -0.49264
O6 0.03503 0.09183 -0.02068
O7 0.03757 -0.08988 0.02800
O8 0.18605 -0.07997 0.48822
O9 0.09179 -0.18141 -0.40799
O10 0.02359 -0.01360 -0.02089
O11 -0.09179 0.18141 0.40799
O12 0.01762 -0.01345 0.02212
O13 0.18475 0.08272 -0.49677
O14 0.03758 0.08906 -0.02298
O15 -0.03503 -0.09183 0.02068
O16 -0.18475 -0.08272 0.49677
O17 0.08568 -0.18327 -0.40530
O18 -0.02343 0.01264 -0.02181
O19 0.09322 0.18174 0.40649
O20 -0.02359 0.01360 0.02089
O21 -0.18605 0.07997 -0.48822
O22 -0.03422 0.09085 -0.01506
O23 -0.03758 -0.08906 0.02298
O24 -0.17678 -0.07613 0.49264
O25 -0.08887 -0.18250 -0.40427
O26 0.01688 -0.01423 -0.02054
O27 0.08887 0.18250 0.40427
O28 0.02343 -0.01264 0.02181
O29 -0.17725 0.07959 -0.49713
O30 -0.03757 0.08988 -0.02800
O31 0.03422 -0.09085 0.01506
O32 0.17725 -0.07959 0.49713
Mg1 -0.00061 -0.00078 0.10351
Mg2 -0.00025 0.00057 -0.10337
Mg3 0.00025 -0.00057 0.10337
Mg4 0.00061 0.00078 -0.10351

strain zz -1%
stress -0.4551 -1.1291 -3.3123 -0.2851 -0.0034 -0.0048
ε∞ 2.354283 3.002619 3.090218 -0.006859 0.000984 0.005835
Li1 0.00642 0.01114 -0.04796
Li2 0.00593 -0.01107 0.04775
Li3 -0.00017 0.00087 -0.04601
Li4 -0.00457 -0.00002 0.00000
Li5 0.00017 -0.00087 0.04601
Li6 -0.00398 0.00830 -0.03551
Li7 0.00398 -0.00830 0.03551
Li8 -0.00425 -0.00020 0.00021
Li9 -0.00593 0.01107 -0.04775
Li10 -0.00642 -0.01114 0.04796
Li11 -0.00022 0.00045 -0.04635
Li12 0.00425 0.00020 -0.00021
Li13 0.00022 -0.00045 0.04635
Li14 0.00386 0.00794 -0.03498
Li15 -0.00386 -0.00794 0.03498
Li16 0.00457 0.00002 0.00000
N1 0.06669 -0.20103 0.05521
N2 0.06729 0.20621 -0.06010
N3 -0.06729 -0.20621 0.06010
N4 0.06534 0.19995 -0.06642
N5 -0.06534 -0.19995 0.06642
N6 -0.06362 0.20317 -0.06793
N7 0.06362 -0.20317 0.06793
N8 -0.06669 0.20103 -0.05521
O1 0.10165 0.19943 0.43491
O2 0.01887 -0.01021 0.02146
O3 0.09277 -0.19955 -0.43163
O4 0.01806 -0.01120 -0.02065
O5 -0.19524 -0.08476 0.53236
O6 -0.03556 -0.09185 0.02131
O7 -0.03736 0.08998 -0.02883
O8 -0.20421 0.08806 -0.52543
O9 -0.09947 0.19929 0.43660
O10 -0.02456 0.01202 0.02102
O11 0.09947 -0.19929 -0.43660
O12 -0.01887 0.01021 -0.02146
O13 -0.20368 -0.09143 0.53666
O14 -0.03840 -0.08890 0.02324
O15 0.03556 0.09185 -0.02131
O16 0.20368 0.09143 -0.53666
O17 -0.09277 0.19955 0.43163
O18 0.02416 -0.01005 0.02213
O19 -0.10165 -0.19943 -0.43491
O20 0.02456 -0.01202 -0.02102
O21 0.20421 -0.08806 0.52543
O22 0.03506 -0.09117 0.01536
O23 0.03840 0.08890 -0.02324
O24 0.19524 0.08476 -0.53236
O25 0.09597 0.19814 0.43064
O26 -0.01806 0.01120 0.02065
O27 -0.09597 -0.19814 -0.43064
O28 -0.02416 0.01005 -0.02213
O29 0.19564 -0.08778 0.53639
O30 0.03736 -0.08998 0.02883
O31 -0.03506 0.09117 -0.01536
O32 -0.19564 0.08778 -0.53639
Mg1 0.00128 0.00036 -0.10507
Mg2 0.00175 -0.00121 0.10406
Mg3 -0.00175 0.00121 -0.10406
Mg4 -0.00128 -0.00036 0.10507

strain yz +2%
stress -0.3383 0.2973 0.5063 2.9812 0.0129 0.0050
ε∞ 2.353945 3.013344 3.104389 -0.005615 0.001083 0.006076
Li1 0.00012 0.00636 -0.02252
Li2 -0.02169 -0.00435 0.02053
Li3 -0.01418 0.05048 0.00467
Li4 -0.00595 0.00046 -0.00014
Li5 0.01418 -0.05048 -0.00467
Li6 -0.00479 0.01737 -0.01692
Li7 0.00479 -0.01737 0.01692
Li8 -0.00842 -0.00055 0.00113
Li9 0.02169 0.00435 -0.02053
Li10 -0.00012 -0.00636 0.02252
Li11 -0.01681 0.04870 0.00568
Li12 0.00842 0.00055 -0.00113
Li13 0.01681 -0.04870 -0.00568
Li14 -0.02079 0.01607 -0.01403
Li15 0.02079 -0.01607 0.01403
Li16 0.00595 -0.00046 0.00014
N1 0.07987 0.17697 0.43417
N2 0.07823 -0.18236 -0.44163
N3 -0.07823 0.18236 0.44163
N4 0.06518 -0.19295 -0.43306
N5 -0.06518 0.19295 0.43306
N6 -0.06857 -0.19888 -0.43723
N7 0.06857 0.19888 0.43723
N8 -0.07987 -0.17697 -0.43417
O1 -0.02026 -0.44380 -0.47019
O2 0.00218 -0.09116 0.02916
O3 -0.01499 0.44642 0.47427
O4 0.00433 0.09347 0.03528
O5 -0.16610 -0.31045 0.23340
O6 -0.11016 -0.05170 0.27456
O7 -0.10796 0.05780 -0.27289
O8 -0.17314 0.31429 -0.23733
O9 0.01980 -0.44616 -0.47094
O10 0.00344 -0.09130 -0.03605
O11 -0.01980 0.44616 0.47094
O12 -0.00218 0.09116 -0.02916
O13 -0.17197 -0.31936 0.24581
O14 -0.10496 -0.04775 0.26760
O15 0.11016 0.05170 -0.27456
O16 0.17197 0.31936 -0.24581
O17 0.01499 -0.44642 -0.47427
O18 -0.00291 -0.08948 0.02843
O19 0.02026 0.44380 0.47019
O20 -0.00344 0.09130 0.03605
O21 0.17314 -0.31429 0.23733
O22 0.10833 -0.04119 0.26996
O23 0.10496 0.04775 -0.26760
O24 0.16610 0.31045 -0.23340
O25 -0.02303 -0.44969 -0.47287
O26 -0.00433 -0.09347 -0.03528
O27 0.02303 0.44969 0.47287
O28 0.00291 0.08948 -0.02843
O29 0.16203 -0.31603 0.24074
O30 0.10796 -0.05780 0.27289
O31 -0.10833 0.04119 -0.26996
O32 -0.16203 0.31603 -0.24074
Mg1 0.03632 0.01261 0.00729
Mg2 -0.03542 -0.01661 -0.00706
Mg3 0.03542 0.01661 0.00706
Mg4 -0.03632 -0.01261 -0.00729

strain yz -2%
stress 0.3029 -0.4509 -0.5940 -3.0225 -0.0129 -0.0067
ε∞ 2.354230 2.996253 3.104389 -0.010649 0.000781 0.005876
Li1 0.00004 -0.00558 0.02797
Li2 0.02190 0.00421 -0.02571
Li3 0.01427 -0.05045 0.00075
Li4 0.00513 -0.00052 0.00012
Li5 -0.01427 0.05045 -0.00075
Li6 0.00538 -0.01707 0.02316
Li7 -0.00538 0.01707 -0.02316
Li8 0.00743 0.00042 -0.00071
Li9 -0.02190 -0.00421 0.02571
Li10 -0.00004 0.00558 -0.02797
Li11 0.01679 -0.04858 0.00021
Li12 -0.00743 -0.00042 0.00071
Li13 -0.01679 0.04858 -0.00021
Li14 0.02081 -0.01600 0.02067
Li15 -0.02081 0.01600 -0.02067
Li16 -0.00513 0.00052 -0.00012
N1 -0.07757 -0.21382 -0.46522
N2 -0.07584 0.22119 0.47138
N3 0.07584 -0.22119 -0.47138
N4 -0.06200 0.23074 0.46104
N5 0.06200 -0.23074 -0.46104
N6 0.06616 0.23569 0.46699
N7 -0.06616 -0.23569 -0.46699
N8 0.07757 0.21382 0.46522
O1 0.02443 0.48621 0.51228
O2 -0.00141 0.09318 -0.03134
O3 0.01787 -0.48796 -0.51486
O4 -0.00360 -0.09136 -0.03365
O5 0.15126 0.29437 -0.21512
O6 0.09972 0.03365 -0.27084
O7 0.09871 -0.03913 0.26849
O8 0.15938 -0.29902 0.22039
O9 -0.02359 0.48862 0.51328
O10 -0.00339 0.09067 0.03434
O11 0.02359 -0.48862 -0.51328
O12 0.00141 -0.09318 0.03134
O13 0.15770 0.30347 -0.22680
O14 0.09490 0.02960 -0.26421
O15 -0.09972 -0.03365 0.27084
O16 -0.15770 -0.30347 0.22680
O17 -0.01787 0.48796 0.51486
O18 0.00262 0.09094 -0.02979
O19 -0.02443 -0.48621 -0.51228
O20 0.00339 -0.09067 -0.03434
O21 -0.15938 0.29902 -0.22039
O22 -0.09808 0.02302 -0.26702
O23 -0.09490 -0.02960 0.26421
O24 -0.15126 -0.29437 0.21512
O25 0.02682 0.49064 0.51364
O26 0.00360 0.09136 0.03365
O27 -0.02682 -0.49064 -0.51364
O28 -0.00262 -0.09094 0.02979
O29 -0.14752 0.30024 -0.22287
O30 -0.09871 0.03913 -0.26849
O31 0.09808 -0.02302 0.26702
O32 0.14752 -0.30024 0.22287
Mg1 -0.03581 -0.01267 -0.00126
Mg2 0.03666 0.01572 0.00025
Mg3 -0.03666 -0.01572 -0.00025
Mg4 0.03581 0.01267 0.00126

strain xz +2%
stress -0.0235 -0.0107 -0.0434 0.0209 1.3084 -0.2624
ε∞ 2.353929 3.004135 3.103778 -0.008020 0.009287 0.007556
Li1 0.04563 -0.00642 -0.02125
Li2 -0.04468 -0.03194 -0.01892
Li3 0.03575 -0.01552 0.00221
Li4 -0.00220 0.00928 -0.00809
Li5 -0.03575 0.01552 -0.00221
Li6 0.06967 0.00158 0.01303
Li7 -0.06967 -0.00158 -0.01303
Li8 0.00259 0.00749 -0.00868
Li9 0.04468 0.03194 0.01892
Li10 -0.04563 0.00642 0.02125
Li11 0.03601 -0.01270 -0.00382
Li12 -0.00259 -0.00749 0.00868
Li13 -0.03601 0.01270 0.00382
Li14 0.06889 -0.02917 -0.01645
Li15 -0.06889 0.02917 0.01645
Li16 0.00220 -0.00928 0.00809
N1 -0.05691 0.07415 -0.12853
N2 0.05915 0.07814 -0.14800
N3 -0.05915 -0.07814 0.14800
N4 0.04706 0.05910 -0.12130
N5 -0.04706 -0.05910 0.12130
N6 0.03860 -0.05144 0.09752
N7 -0.03860 0.05144 -0.09752
N8 0.05691 -0.07415 0.12853
O1 -0.04223 -0.00883 -0.16750
O2 -0.05816 0.01061 -0.03829
O3 0.03594 -0.00705 -0.16439
O4 0.06499 0.01732 -0.04324
O5 -0.16065 -0.15295 0.39473
O6 -0.04632 -0.08468 0.10961
O7 0.04919 -0.08130 0.11064
O8 0.17399 -0.15457 0.38803
O9 -0.03585 0.00759 0.16545
O10 -0.06602 0.01048 0.06297
O11 0.03585 -0.00759 -0.16545
O12 0.05816 -0.01061 0.03829
O13 -0.16942 -0.16602 0.41114
O14 -0.04785 -0.07438 0.10932
O15 0.04632 0.08468 -0.10961
O16 0.16942 0.16602 -0.41114
O17 -0.03594 0.00705 0.16439
O18 -0.06021 -0.01065 -0.06046
O19 0.04223 0.00883 0.16750
O20 0.06602 -0.01048 -0.06297
O21 -0.17399 0.15457 -0.38803
O22 -0.04503 0.07094 -0.10217
O23 0.04785 0.07438 -0.10932
O24 0.16065 0.15295 -0.39473
O25 -0.04048 -0.01450 -0.17128
O26 -0.06499 -0.01732 0.04324
O27 0.04048 0.01450 0.17128
O28 0.06021 0.01065 0.06046
O29 -0.15400 0.13837 -0.37182
O30 -0.04919 0.08130 -0.11064
O31 0.04503 -0.07094 0.10217
O32 0.15400 -0.13837 0.37182
Mg1 0.15917 0.02774 -0.00304
Mg2 -0.15761 -0.03665 0.01158
Mg3 0.15761 0.03665 -0.01158
Mg4 -0.15917 -0.02774 0.00304

strain xz -2%
stress -0.0251 -0.0200 -0.0575 -0.0051 -1.3081 0.2601
ε∞ 2.353689 3.004180 3.103922 -0.009008 -0.007418 0.004387
Li1 -0.04513 0.00795 0.01849
Li2 0.04512 0.03095 0.02197
Li3 -0.03570 0.01554 -0.00527
Li4 0.00196 -0.00921 0.00808
Li5 0.03570 -0.01554 0.00527
Li6 -0.06973 -0.00047 -0.01598
Li7 0.06973 0.00047 0.01598
Li8 -0.00277 -0.00774 0.00902
Li9 -0.04512 -0.03095 -0.02197
Li10 0.04513 -0.00795 -0.01849
Li11 -0.03600 0.01275 0.00117
Li12 0.00277 0.00774 -0.00902
Li13 0.03600 -0.01275 -0.00117
Li14 -0.06830 0.03013 0.01394
Li15 0.06830 -0.03013 -0.01394
Li16 -0.00196 0.00921 -0.00808
N1 0.06224 -0.08268 0.14696
N2 -0.05398 -0.06776 0.12856
N3 0.05398 0.06776 -0.12856
N4 -0.04107 -0.05057 0.09976
N5 0.04107 0.05057 -0.09976
N6 -0.04448 0.05893 -0.11668
N7 0.04448 -0.05893 0.11668
N8 -0.06224 0.08268 -0.14696
O1 0.03944 0.00937 0.16935
O2 0.06453 -0.00583 0.04228
O3 -0.03963 0.00795 0.16468
O4 -0.05878 -0.01392 0.03890
O5 0.15794 0.14066 -0.37027
O6 0.04655 0.08029 -0.10790
O7 -0.04783 0.08539 -0.11243
O8 -0.17597 0.16665 -0.41296
O9 0.03925 -0.00700 -0.16374
O10 0.05955 -0.01232 -0.05871
O11 -0.03925 0.00700 0.16374
O12 -0.06453 0.00583 -0.04228
O13 0.16726 0.15381 -0.38532
O14 0.04814 0.07057 -0.10787
O15 -0.04655 -0.08029 0.10790
O16 -0.16726 -0.15381 0.38532
O17 0.03963 -0.00795 -0.16468
O18 0.06639 0.01484 0.06532
O19 -0.03944 -0.00937 -0.16935
O20 -0.05955 0.01232 0.05871
O21 0.17597 -0.16665 0.41296
O22 0.04516 -0.07541 0.10371
O23 -0.04814 -0.07057 0.10787
O24 -0.15794 -0.14066 0.37027
O25 0.03650 0.01316 0.17165
O26 0.05878 0.01392 -0.03890
O27 -0.03650 -0.01316 -0.17165
O28 -0.06639 -0.01484 -0.06532
O29 0.15622 -0.14959 0.39510
O30 0.04783 -0.08539 0.11243
O31 -0.04516 0.07541 -0.10371
O32 -0.15622 0.14959 -0.39510
Mg1 -0.15865 -0.02804 -0.01164
Mg2 0.15889 0.03596 0.00218
Mg3 -0.15889 -0.03596 -0.00218
Mg4 0.15865 0.02804 0.01164

strain xy +2%
stress 0.0550 0.0063 -0.0108 0.0165 -0.2610 1.4355
ε∞ 2.354902 3.005853 3.105132 -0.008685 0.003389 0.009582
Li1 -0.00018 -0.00168 0.00320
Li2 -0.00173 -0.00315 -0.01657
Li3 -0.00028 0.00334 -0.01181
Li4 -0.00003 0.01058 -0.00870
Li5 0.00028 -0.00334 0.01181
Li6 0.00157 0.00244 -0.00971
Li7 -0.00157 -0.00244 0.00971
Li8 0.00064 0.00873 -0.01061
Li9 0.00173 0.00315 0.01657
Li10 0.00018 0.00168 -0.00320
Li11 0.00033 -0.00294 -0.01433
Li12 -0.00064 -0.00873 0.01061
Li13 -0.00033 0.00294 0.01433
Li14 0.00159 -0.00171 -0.01544
Li15 -0.00159 0.00171 0.01544
Li16 0.00003 -0.01058 0.00870
N1 -0.02615 0.16891 0.06612
N2 0.02009 0.14841 0.06365
N3 -0.02009 -0.14841 -0.06365
N4 0.02834 0.16016 0.05235
N5 -0.02834 -0.16016 -0.05235
N6 0.02133 -0.16577 -0.05875
N7 -0.02133 0.16577 0.05875
N8 0.02615 -0.16891 -0.06612
O1 0.02000 0.01947 -0.03232
O2 0.01143 -0.02629 -0.00467
O3 -0.01911 0.02786 -0.02598
O4 0.01220 -0.03301 -0.00454
O5 0.10692 0.18083 -0.12433
O6 0.13114 0.39740 -0.10332
O7 -0.11373 0.39022 -0.10998
O8 -0.10944 0.18573 -0.14120
O9 0.02057 -0.02103 0.03095
O10 -0.01308 0.00906 -0.00230
O11 -0.02057 0.02103 -0.03095
O12 -0.01143 0.02629 0.00467
O13 0.10513 0.17237 -0.13205
O14 0.12517 0.38457 -0.10192
O15 -0.13114 -0.39740 0.10332
O16 -0.10513 -0.17237 0.13205
O17 0.01911 -0.02786 0.02598
O18 0.01110 -0.01484 0.00658
O19 -0.02000 -0.01947 0.03232
O20 0.01308 -0.00906 0.00230
O21 0.10944 -0.18573 0.14120
O22 0.13295 -0.41632 0.11137
O23 -0.12517 -0.38457 0.10192
O24 -0.10692 -0.18083 0.12433
O25 0.02160 0.01151 -0.03372
O26 -0.01220 0.03301 0.00454
O27 -0.02160 -0.01151 0.03372
O28 -0.01110 0.01484 -0.00658
O29 0.09928 -0.18342 0.13362
O30 0.11373 -0.39022 0.10998
O31 -0.13295 0.41632 -0.11137
O32 -0.09928 0.18342 -0.13362
Mg1 -0.00058 0.01111 0.03280
Mg2 0.00127 0.01207 -0.03168
Mg3 -0.00127 -0.01207 0.03168
Mg4 0.00058 -0.01111 -0.03280

strain xy -2%
stress -0.0097 -0.0737 -0.0275 0.0048 0.2615 -1.4367
ε∞ 2.353561 3.003645 3.103203 -0.008630 -0.001456 0.002328
Li1 -0.00082 0.00274 -0.00240
Li2 0.00076 0.00252 0.01619
Li3 0.00007 -0.00351 0.01242
Li4 -0.00002 -0.01069 0.00863
Li5 -0.00007 0.00351 -0.01242
Li6 -0.00007 -0.00159 0.01062
Li7 0.00007 0.00159 -0.01062
Li8 -0.00074 -0.00879 0.01101
Li9 -0.00076 -0.00252 -0.01619
Li10 0.00082 -0.00274 0.00240
Li11 -0.00005 0.00287 0.01545
Li12 0.00074 0.00879 -0.01101
Li13 0.00005 -0.00287 -0.01545
Li14 -0.00250 0.00257 0.01665
Li15 0.00250 -0.00257 -0.01665
Li16 0.00002 0.01069 -0.00863
N1 0.02365 -0.15330 -0.06692
N2 -0.02208 -0.16107 -0.06413
N3 0.02208 0.16107 0.06413
N4 -0.02973 -0.17512 -0.05565
N5 0.02973 0.17512 0.05565
N6 -0.02069 0.15185 0.05750
N7 0.02069 -0.15185 -0.05750
N8 -0.02365 0.15330 0.06692
O1 -0.01842 -0.02260 0.03261
O2 -0.01150 0.02959 0.00618
O3 0.02021 -0.02346 0.02742
O4 -0.01241 0.03562 0.00228
O5 -0.10620 -0.18802 0.13321
O6 -0.13000 -0.41580 0.11053
O7 0.11676 -0.37392 0.10291
O8 0.11061 -0.17852 0.13354
O9 -0.02157 0.01798 -0.03046
O10 0.01355 -0.01020 0.00447
O11 0.02157 -0.01798 0.03046
O12 0.01150 -0.02959 -0.00618
O13 -0.10439 -0.17965 0.14116
O14 -0.12374 -0.40221 0.10879
O15 0.13000 0.41580 -0.11053
O16 0.10439 0.17965 -0.14116
O17 -0.02021 0.02346 -0.02742
O18 -0.01191 0.01756 -0.00417
O19 0.01842 0.02260 -0.03261
O20 -0.01355 0.01020 -0.00447
O21 -0.11061 0.17852 -0.13354
O22 -0.13352 0.39734 -0.10419
O23 0.12374 0.40221 -0.10879
O24 0.10620 0.18802 -0.13321
O25 -0.02084 -0.01661 0.03270
O26 0.01241 -0.03562 -0.00228
O27 0.02084 0.01661 -0.03270
O28 0.01191 -0.01756 0.00417
O29 -0.10051 0.17716 -0.12575
O30 -0.11676 0.37392 -0.10291
O31 0.13352 -0.39734 0.10419
O32 0.10051 -0.17716 0.12575
Mg1 0.00052 -0.01162 -0.03398
Mg2 -0.00067 -0.01258 0.03209
Mg3 0.00067 0.01258 -0.03209
Mg4 -0.00052 0.01162 0.03398
```

For the strain xx, ε∞ xx has the slope (2.351947 − 2.355792)/0.02 = -0.1923. The slope of the inverse is −ε∞⁻¹ (slope) ε∞⁻¹. Here and for the indices, ε∞ is the unstrained one of the permittivity's run, from a mesh of 4×3×3, whose xx, yy, zz, yz, xz and xy are 2.3526, 3.0014, 3.1005, -0.0081, 0.0010, 0.0060. With the light's pairs xx, yy, zz, yz, xz and xy as rows and the strains as columns, and averaged over the symmetry, p with the atoms held is:

```
 0.035   0.035   0.010   0.001  -0.001  -0.006
 0.118  -0.219  -0.014  -0.048   0.000  -0.006
 0.088  -0.057  -0.137   0.000   0.000  -0.005
-0.019   0.037   0.015  -0.014  -0.003   0.000
 0.000   0.000   0.001  -0.001  -0.057  -0.017
-0.003  -0.002  -0.002  -0.001  -0.011  -0.026
```

The strain's forces shift the atoms by the inverse of the force constants times those forces, and the Raman tensors turn the shifts into a further change of ε∞, 4π/V times their product. That adds:

```
 0.067   0.214   0.264  -0.041   0.000   0.000
 0.078   0.296   0.422   0.037   0.000   0.000
 0.119   0.246   0.615   0.010   0.000   0.003
-0.041  -0.026  -0.045   0.054   0.003   0.000
 0.001  -0.001   0.001   0.003   0.009  -0.026
 0.000  -0.003  -0.004   0.001   0.022  -0.013
```

So the whole tensor is:

```
 0.102   0.249   0.274  -0.040  -0.001  -0.006
 0.196   0.078   0.409  -0.010   0.000  -0.006
 0.207   0.189   0.478   0.010   0.000  -0.002
-0.060   0.011  -0.029   0.041   0.000   0.000
 0.000  -0.001   0.001   0.002  -0.048  -0.043
-0.003  -0.006  -0.006   0.000   0.010  -0.038
```

The strain yy was repeated from a mesh of 6×5×4, which returned these values of ε∞ for its two senses:

```
2.351540 3.023493 3.108451 -0.011981 0.000924 0.006166
2.355431 2.984048 3.097667 -0.004919 0.000994 0.005775
```

Its largest entry is p₃₃ = 0.478. The tests of the frequencies move the ions' part by up to 0.0038, and the Raman tensors' error by up to 0.0003. That repeat moves its column by up to 0.0011. In quadrature, and rounded up, that is ±0.004. The cutoff and the size of the strains weren't tested.

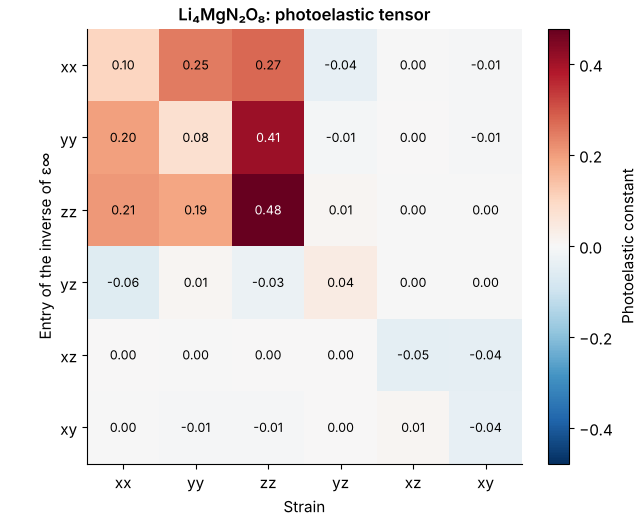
The photoelastic constants of ordering F1-1 (P-1), with the atoms free: the change of each entry of the inverse of ε∞ for each strain.

The same stresses and forces give the elastic constants in GPa, with the atoms free:

```
117.2   34.2   16.7   -1.2    0.0    0.8
 34.2   93.2   46.3   -1.8    0.0    4.2
 16.7   46.3   86.3    7.3    0.0   -0.3
 -1.2   -1.8    7.3   56.1   -0.2    0.1
  0.0    0.0    0.0   -0.2   14.5   -4.4
  0.8    4.2   -0.3    0.1   -4.4   40.4
```

Their inverse gives the strains for a pressure of 1 GPa as -0.6063, -0.4517, -0.8051, 0.0770, 0.0212, 0.0543%. Through p, ε∞ then changes by 0.02203, 0.04364 and 0.05726 along x, y and z, and over 2n that is 0.00718, 0.01260 and 0.01626 in the index for each GPa.

Sound bends light in proportion to n⁶p²/ρv³. The density ρ is 2439 kg/m³, and the speed v of a compression along each axis, taken as √(C/ρ) with that axis's own constant, is 6932, 6182 and 5950 m/s. With the light's polarisation as rows and the sound's direction as columns, the figures in 10⁻¹⁵ s³/kg are:

```
 0.17   1.40   1.90
 1.28   0.28   8.78
 1.58   1.85  13.26
```

That leaves out the coupling to shear waves along an axis of low symmetry.

The error bars are numerical, and rounded up. They leave out the functional's own error, which is usually the larger, and all effects of temperature.

These are this log's own runs. The modes and the unstrained crystal's tensors are from those of the earlier logs, whose wall times name their builds.

```
Our DFT code, r²SCAN+rVV10, the stress and forces of a strained cell: 60 atoms (P-1 at rest), 6×4×3 k-points, 500 eV, 6 s (median of 12 runs) on one NVIDIA H100 GPU
Our DFT code, r²SCAN, ε∞ of a strained cell: 60 atoms (P-1 at rest), 4×3×3 k-points, 500 eV, 161 s (median of 12 runs) on one NVIDIA H100 GPU; the unmoved cell's ε∞ took 6 s, but in a newer build
Our DFT code, r²SCAN, ε∞ of a strained cell, from a finer mesh: 60 atoms (P-1 at rest), 6×5×4 k-points, 500 eV, 7.7 min (median of 2 runs) on one NVIDIA H100 GPU
```
